# The orderings of Np5Ge4F28 on framework F1

The nominal charges in Np5Ge4F28 are Np +4, Ge +2 and F -1. This lists ways in which its elements can be arranged on one framework, each relaxed, atoms and cell together. These energies come from the open learned potential PET-OMat (pet-omat-s v1.0.0), an open potential that learned PBE, not from DFT, and are for static structures at zero pressure.

Framework F1 was taken from state S1. In its cell of 37 atoms, Ge and Np share sites, which gives 126 arrangements. With the shared sites taken as alike it has space group P1, and 1 symmetry operations map the cell on itself. Symmetry leaves 126 distinct ones, and all were relaxed. In 81 the atoms left the framework as they relaxed.

The mean cell, in Å and degrees: a 8.336, b 8.860, c 10.646, α 67.7, β 67.6, γ 87.3
Its other atoms, in fractional coordinates:
F 0.520 0.804 0.465
F 0.961 0.726 0.502
F 0.120 0.663 0.726
F 0.341 0.873 0.233
F 0.591 0.408 0.537
F 0.656 0.898 0.774
F 0.191 0.802 0.036
F 0.660 0.084 0.491
F 0.360 0.540 0.953
F 0.425 0.206 0.062
F 0.512 0.695 0.070
F 0.750 0.265 0.062
F 0.195 0.033 0.445
F 0.315 0.545 0.460
F 0.677 0.199 0.777
F 0.996 0.480 0.189
F 0.029 0.900 0.865
F 0.377 0.838 0.719
F 0.691 0.532 0.800
F 0.830 0.593 0.993
F 0.278 0.352 0.254
F 0.941 0.281 0.478
F 0.567 0.387 0.286
F 0.708 0.970 0.042
F 0.315 0.139 0.834
F 0.098 0.353 0.990
F 0.987 0.041 0.177
F 0.016 0.318 0.709
The shared sites:
1 0.062 0.253 0.262
2 0.406 0.311 0.504
3 0.633 0.843 0.614
4 0.818 0.398 0.615
5 0.574 0.457 0.056
6 0.491 0.966 0.992
7 0.113 0.669 0.927
8 0.243 0.786 0.464
9 0.981 0.131 0.973

Each line gives the elements on the shared sites in that order, the space group before relaxing if it isn't P1, the number of arrangements that symmetry makes the same as this one, the relaxed volume in Å³/atom, and the energy in meV per atom above the lowest state of Np5Ge4F28 that the search found. These are the 100 lowest of the 126, in no order.

Np Ge Np Ge Ge Np Ge Np Np, ×1, 17.68, +33.2
Np Ge Np Np Ge Ge Np Np Ge, ×1, 18.20, +40.6, left the framework
Np Ge Ge Np Ge Np Np Np Ge, ×1, 19.55, +27.7
Np Ge Np Ge Ge Np Np Ge Np, ×1, 18.20, +26.9, left the framework
Np Np Ge Np Ge Ge Ge Np Np, ×1, 18.60, +34.4, left the framework
Np Np Ge Ge Ge Np Np Np Ge, ×1, 17.75, +17.2, left the framework
Ge Ge Np Ge Ge Np Np Np Np, ×1, 18.05, +33.6
Ge Ge Np Ge Np Np Ge Np Np, ×1, 18.79, +33.3, left the framework
Ge Np Ge Np Np Ge Np Ge Np, ×1, 18.55, +29.6
Ge Np Np Ge Np Ge Np Np Ge, ×1, 17.57, +35.2
Np Ge Ge Ge Np Ge Np Np Np, ×1, 17.81, +21.4
Np Np Ge Ge Np Np Ge Np Ge, ×1, 19.10, +10.5, left the framework
Np Np Np Ge Np Ge Np Ge Ge, ×1, 18.74, +24.6, left the framework
Np Ge Ge Np Np Np Ge Np Ge, ×1, 18.83, +28.7, left the framework
Np Ge Np Ge Np Np Ge Ge Np, ×1, 17.56, +34.9
Np Np Ge Ge Np Np Np Ge Ge, ×1, 18.36, +34.9, left the framework
Np Np Np Ge Np Ge Ge Np Ge, ×1, 17.92, +37.6, left the framework
Np Ge Ge Np Np Np Np Ge Ge, ×1, 19.05, +27.5
Np Np Ge Np Np Ge Ge Ge Np, ×1, 17.76, +29.8, left the framework
Ge Ge Np Ge Np Np Np Ge Np, ×1, 18.00, +13.4
Ge Ge Ge Np Np Np Np Np Ge, ×1, 18.13, +23.9
Ge Np Ge Ge Np Np Np Np Ge, ×1, 17.04, +22.9
Np Ge Np Ge Np Np Ge Np Ge, ×1, 18.88, +28.5, left the framework
Np Np Ge Np Np Ge Np Ge Ge, ×1, 18.16, +22.3, left the framework
Np Ge Ge Np Np Np Ge Ge Np, ×1, 17.79, +28.8
Np Np Ge Ge Np Np Ge Ge Np, ×1, 18.57, +32.3, left the framework
Ge Np Ge Ge Np Np Ge Np Np, ×1, 18.38, +7.8, left the framework
Ge Ge Np Np Np Ge Np Ge Np, ×1, 18.65, +36.8, left the framework
Ge Np Np Ge Np Ge Np Ge Np, ×1, 18.25, +22.4, left the framework
Ge Ge Ge Np Np Np Ge Np Np, ×1, 18.65, +30.3
Ge Np Ge Np Np Ge Np Np Ge, ×1, 17.63, +29.8, left the framework
Ge Np Ge Ge Np Np Np Ge Np, ×1, 17.78, +26.1
Ge Np Np Ge Np Ge Ge Np Np, ×1, 17.35, +36.1, left the framework
Ge Ge Ge Np Np Np Np Ge Np, ×1, 18.30, +14.7
Ge Ge Np Ge Np Np Np Np Ge, ×1, 17.16, +28.9
Np Ge Np Ge Np Np Np Ge Ge, ×1, 17.97, +38.8
Np Np Ge Np Np Ge Ge Np Ge, ×1, 18.38, +36.1, left the framework
Np Np Np Ge Np Ge Ge Ge Np, ×1, 18.41, +20.6, left the framework
Np Ge Np Np Np Ge Ge Ge Np, ×1, 16.95, +34.7, left the framework
Np Np Ge Ge Ge Np Ge Np Np, ×1, 18.37, +28.0, left the framework
Np Np Np Ge Ge Ge Np Ge Np, ×1, 17.95, +31.3, left the framework
Np Ge Ge Np Ge Np Ge Np Np, ×1, 18.58, +39.3, left the framework
Ge Np Np Ge Ge Ge Np Np Np, ×1, 17.66, +32.8, left the framework
Ge Ge Np Np Ge Ge Np Np Np, ×1, 18.83, +40.5, left the framework
Ge Ge Ge Np Ge Np Np Np Np, ×1, 18.73, +23.6
Ge Np Np Np Ge Np Np Ge Ge, ×1, 17.85, +40.6, left the framework
Ge Np Ge Ge Ge Np Np Np Np, ×1, 18.54, +19.2, left the framework
Np Np Ge Ge Ge Np Np Ge Np, ×1, 19.41, +35.1, left the framework
Np Ge Np Np Ge Ge Ge Np Np, ×1, 19.49, +37.8, left the framework
Np Ge Np Ge Ge Np Np Np Ge, ×1, 18.34, +23.3
Np Np Np Ge Ge Ge Ge Np Np, ×1, 17.96, +30.2, left the framework
Np Ge Ge Np Ge Np Np Ge Np, ×1, 18.90, +28.7
Ge Np Np Ge Np Np Np Ge Ge, ×1, 17.53, +35.8
Ge Np Np Np Np Ge Ge Ge Np, ×1, 17.42, +32.9, left the framework
Ge Ge Ge Ge Np Np Np Np Np, ×1, 17.85, 0.0
Np Ge Ge Ge Np Np Np Ge Np, ×1, 17.56, +21.4
Np Ge Ge Ge Np Np Ge Np Np, ×1, 18.57, +31.0
Np Np Ge Ge Np Ge Np Np Ge, ×1, 18.90, +18.5, left the framework
Np Ge Ge Np Np Ge Np Np Ge, ×1, 18.58, +37.5
Np Np Np Ge Np Np Ge Ge Ge, ×1, 18.79, +21.3, left the framework
Np Ge Np Ge Np Ge Np Ge Np, ×1, 17.27, +27.5
Ge Np Ge Np Np Np Ge Ge Np, ×1, 18.85, +24.8, left the framework
Ge Ge Np Ge Np Ge Np Np Np, ×1, 17.87, +29.0
Ge Np Np Ge Np Np Ge Np Ge, ×1, 16.64, +33.6
Ge Ge Np Np Np Np Ge Np Ge, ×1, 20.04, +40.0, left the framework
Ge Ge Np Np Ge Np Np Np Ge, ×1, 19.57, +36.5, left the framework
Ge Np Np Np Ge Ge Ge Np Np, ×1, 19.92, +37.7, left the framework
Ge Np Ge Np Ge Np Np Ge Np, ×1, 18.58, +19.1, left the framework
Ge Np Np Ge Ge Np Np Np Ge, ×1, 17.66, +26.0, left the framework
Np Np Np Ge Ge Np Np Ge Ge, ×1, 17.56, +28.7, left the framework
Np Ge Ge Ge Ge Np Np Np Np, ×1, 18.82, +20.0, left the framework
Np Np Np Ge Ge Np Ge Np Ge, ×1, 17.98, +19.9, left the framework
Np Np Ge Np Ge Np Ge Ge Np, ×1, 19.80, +34.7, left the framework
Np Ge Np Ge Ge Ge Np Np Np, ×1, 17.93, +35.1
Ge Np Np Np Ge Ge Np Ge Np, ×1, 18.38, +33.2, left the framework
Np Np Np Np Ge Ge Ge Np Ge, ×1, 19.26, +33.1, left the framework
Np Np Ge Np Ge Np Np Ge Ge, ×1, 18.35, +29.8, left the framework
Ge Np Np Ge Ge Np Np Ge Np, ×1, 18.02, +30.3, left the framework
Ge Ge Np Np Ge Np Np Ge Np, ×1, 18.55, +37.5
Ge Np Np Ge Ge Np Ge Np Np, ×1, 17.09, +15.2, left the framework
Ge Np Np Np Ge Ge Np Np Ge, ×1, 18.38, +23.7, left the framework
Ge Ge Np Np Ge Np Ge Np Np, ×1, 19.31, +40.5, left the framework
Np Ge Np Np Ge Np Ge Ge Np, ×1, 17.46, +29.5, left the framework
Np Np Ge Ge Ge Ge Np Np Np, ×1, 19.65, +29.0, left the framework
Np Np Np Np Ge Ge Np Ge Ge, ×1, 19.20, +34.3, left the framework
Np Np Ge Np Ge Np Ge Np Ge, ×1, 19.56, +28.4, left the framework
Np Ge Ge Np Ge Ge Np Np Np, ×1, 18.59, +31.3
Np Np Np Ge Ge Np Ge Ge Np, ×1, 18.30, +22.1, left the framework
Np Ge Ge Np Np Ge Ge Np Np, ×1, 18.05, +34.3
Np Np Ge Ge Np Ge Ge Np Np, ×1, 18.18, +28.6, left the framework
Np Ge Ge Ge Np Np Np Np Ge, ×1, 18.02, +18.2
Ge Np Np Np Np Ge Ge Np Ge, ×1, 18.88, +28.9, left the framework
Ge Np Ge Np Np Np Np Ge Ge, ×1, 17.18, +16.6
Ge Np Np Np Np Ge Np Ge Ge, ×1, 18.88, +40.5, left the framework
Ge Np Ge Ge Np Ge Np Np Np, ×1, 18.34, +14.3
Ge Ge Ge Np Np Ge Np Np Np, ×1, 18.60, +23.9
Ge Np Np Ge Np Np Ge Ge Np, ×1, 18.42, +12.4, left the framework
Np Np Ge Np Np Np Ge Ge Ge, ×1, 20.40, +27.7, left the framework
Np Ge Ge Np Np Ge Np Ge Np, ×1, 17.36, +31.4
Np Np Ge Ge Np Ge Np Ge Np, ×1, 17.11, +23.5

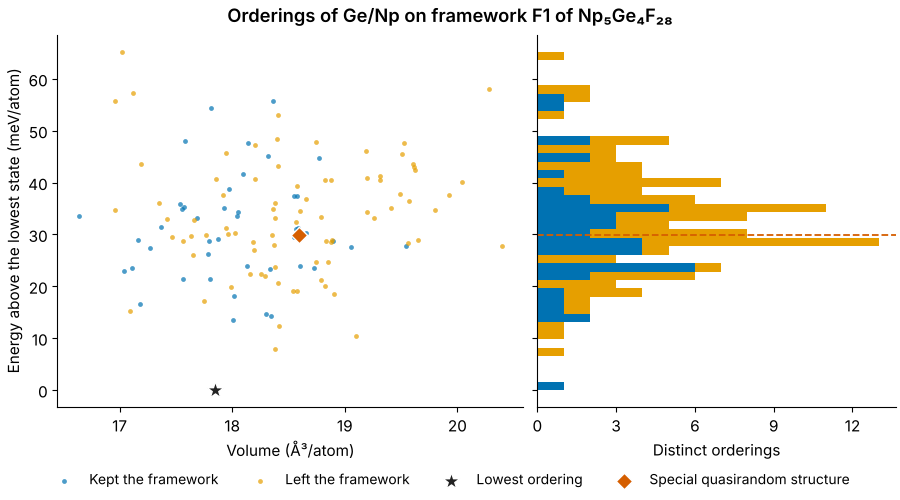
The 126 distinct orderings of Ge/Np in the 37-atom cell of framework F1 lie from 0.0 to +65.3 meV/atom once relaxed. The special quasirandom structure lies at +29.9. The mean over all arrangements is +32.5. In 81 the atoms left the framework.
